# The gap against temperature: Ba2Ge3Br16, polymorph S1

The nominal charges in Ba2Ge3Br16 are Ba +2, Ge +4 and Br -1.

## The gap against temperature of Ba2Ge3Br16 in polymorph S1

Structure: S1 (P1), 42 atoms

Atoms move even at 0 K, and that moves the band edges. The shift is found here by freezing the motion. In a supercell every phonon is given its root mean square amplitude at a temperature, with a random sign, and DFT gives the levels of that one arrangement. Each pattern of signs is calculated forward and reversed, which cancels every term that is odd in the displacements, and several patterns show how much is left of the cross terms between modes. The same signs serve at every temperature. Freezing the atoms is sound between levels that lie far more than a phonon's energy apart, and is rough for closer ones.

The levels are from VASP with r²SCAN+rVV10 at a cutoff of 500 eV. The density is summed at the one wave vector (¼, ¼, ¼) of the supercell, which can split degenerate levels a little, and the wave vectors of the band edges are added with no weight. The weighted point alone sets the Fermi level, so the occupations that VASP prints at the others mean nothing, and the edges are found by counting bands. Only differences from the same supercell at rest are used. A single edge's shift is measured from the cell's mean electrostatic potential, and only the gap's is free of that reference.

### The supercells and their phonons

A displaced supercell samples only the phonons whose waves fit it, so it should be wide in every direction. Among the multiples of the cell of its size, the roundest was taken. There is no smaller one to check it against.

| Supercell | Atoms | Rows, in the cell's vectors | Lengths (Å) | Volume (Å³) |
| --- | --- | --- | --- | --- |
| Main | 42 | 1 0 0; 0 1 0; 0 0 1 | 8.23, 8.30, 22.27 | 1497 |

The phonons come from PET-MAD, a potential learned from r²SCAN, which is the one meant here unless another is named, by displacements of 0.02 Å at DFT's lattice. Its atoms were first relaxed, and moved by at most 0.083 Å. The modes are then laid on DFT's own positions. All of that took 92 s of wall time on 16 virtual x86-64 CPUs (AMD EPYC), loading included. The main supercell has 123 modes besides the translations, all real. Their frequencies in THz are:

```
0.31 0.38 0.48 0.59 0.70 0.72 0.75 0.78 0.81 0.83 0.85 0.88 0.90 0.91 0.95 0.96
0.99 1.02 1.03 1.07 1.08 1.11 1.11 1.14 1.15 1.16 1.18 1.23 1.27 1.28 1.35 1.39
1.44 1.47 1.54 1.57 1.63 1.66 1.73 1.78 1.81 1.89 2.00 2.07 2.14 2.16 2.22 2.23
2.26 2.30 2.32 2.32 2.33 2.43 2.44 2.46 2.50 2.52 2.55 2.56 2.58 2.61 2.64 2.68
2.69 2.83 2.91 2.94 3.09 3.12 3.13 3.18 3.20 3.22 3.24 3.25 3.27 3.28 3.30 3.32
3.33 3.35 3.38 3.39 3.40 3.41 3.47 3.52 3.54 3.55 3.56 3.72 3.76 3.83 3.94 3.96
3.99 4.02 4.15 6.63 6.65 6.65 6.66 6.70 6.74 8.95 9.03 9.05 9.10 9.21 9.22 9.29
9.33 9.34 9.42 9.50 9.50 9.52 9.56 9.63 9.65 9.72 9.77
```

A mode of angular frequency ω has the mean square amplitude σ² = (ħ/2ω) coth(ħω/2kT), in coordinates weighted by the square root of the mass. Summed over the modes, that gives each element's root mean square displacement along one axis, in pm:

| T (K) | Ge | Br | Ba |
| --- | --- | --- | --- |
| 0 | 4.8 | 6.0 | 4.4 |
| 75 | 8.9 | 10.7 | 8.0 |
| 150 | 12.3 | 14.9 | 11.1 |
| 300 | 17.3 | 20.9 | 15.6 |
| 600 | 24.4 | 29.6 | 22.1 |

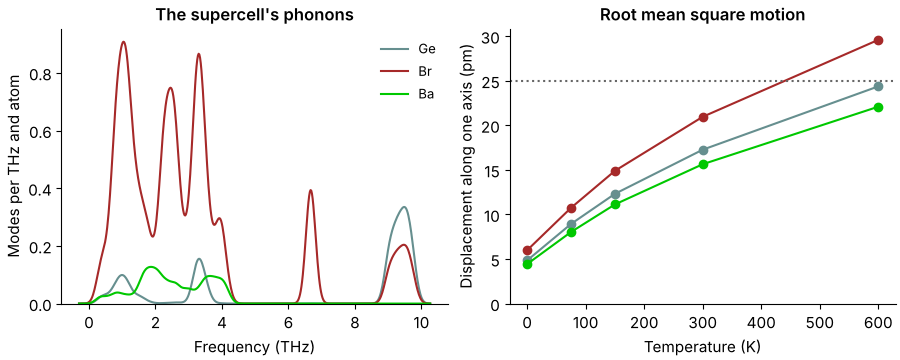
The phonons from which the supercell of 42 atoms is displaced, divided among the elements by their shares of each mode's kinetic energy (left), and each element's harmonic motion (right). Temperatures at which any element passes the dotted line aren't used.

Harmonic motion is taken as a guide only up to 25 pm, and the supercells are displaced as at 0, 150 and 300 K.

### The main supercell, of 42 atoms

At rest its 348 electrons fill 174 bands. VASP's settings, its cycles and its levels round the gap were:

```
ENCUT = 500
EDIFF = 1.26e-05
NBANDS = 212
ISMEAR = 0
SIGMA = 0.02
METAGGA = R2SCAN
LUSE_VDW = True
BPARAM = 11.95
CPARAM = 0.0093
ISYM = -1
```

```
       N       E                     dE             d eps       ncg     rms          rms(c)
DAV:   1    -0.657333653635E+03   -0.65733E+03   -0.72387E+00   990   0.106E+01    0.172E+00
DAV:   2    -0.657312664943E+03    0.20989E-01   -0.78004E-01  1485   0.417E+00    0.124E+00
DAV:   3    -0.657292498316E+03    0.20167E-01   -0.95657E-02  1425   0.110E+00    0.721E-01
DAV:   4    -0.657288416196E+03    0.40821E-02   -0.28800E-02  1335   0.571E-01    0.309E-01
DAV:   5    -0.657288056316E+03    0.35988E-03   -0.59641E-03  1515   0.243E-01    0.121E-01
DAV:   6    -0.657287434847E+03    0.62147E-03   -0.16872E-03  1185   0.136E-01    0.474E-02
DAV:   7    -0.657287384462E+03    0.50385E-04   -0.62417E-04  1365   0.684E-02    0.333E-02
DAV:   8    -0.657287289126E+03    0.95336E-04   -0.84384E-05  1125   0.379E-02    0.116E-02
DAV:   9    -0.657287269567E+03    0.19558E-04   -0.84348E-05   975   0.245E-02    0.805E-03
DAV:  10    -0.657287271152E+03   -0.15845E-05   -0.44640E-05   900   0.194E-02    0.445E-03
DAV:  11    -0.657287272124E+03   -0.97168E-06   -0.62485E-06   630   0.144E-02    0.172E-03
DAV:  12    -0.657287272649E+03   -0.52492E-06   -0.40000E-06   570   0.119E-02
   1 F= -.65728727E+03 E0= -.65728727E+03  d E =-.449794E-30
```

```
 k-point     2 :       0.0000    0.0000    0.0000
  band No.  band energies     occupation
    169      -1.0252      2.00000
    170      -0.9701      2.00000
    171      -0.9366      2.00000
    172      -0.8242      2.00000
    173      -0.7544      2.00000
    174      -0.7359      2.00000
    175       1.9151      0.00000
    176       2.0455      0.00000
    177       2.0853      0.00000
    178       2.1503      0.00000
    179       2.1607      0.00000
    180       2.2614      0.00000
```

In the supercell's zone the valence edge lies at Γ, and the conduction edge at Γ. The gap at rest is 1.9151 − (−0.7359) = 2.6510 eV, the energy is −657.2873 eV, and the root mean square force 0.010 eV/Å.

Vibrations mix levels that are closer than a phonon's energy, which here reaches 40 meV. So each edge is followed as the mean of a group of levels, cut off at the widest spacing that starts within 40 meV of the edge and ends beyond 35 meV. That is the mean of 2 levels within 0.018 eV for the valence edge, at −0.7451 eV, and one level for the conduction edge, at 1.9151 eV. Their separation at rest is 2.6603 eV, and its change is taken as the gap's shift.

#### Main supercell at 0 K

Pattern 1, forward: 12 cycles, energy −656.8215 eV, root mean square force 0.346 eV/Å.

```
 k-point     2 :       0.0000    0.0000    0.0000
  band No.  band energies     occupation
    169      -0.9578      2.00000
    170      -0.9180      2.00000
    171      -0.8876      2.00000
    172      -0.7667      2.00000
    173      -0.6921      2.00000
    174      -0.6360      2.00000
    175       1.7902      0.00000
    176       1.9148      0.00000
    177       1.9563      0.00000
    178       1.9661      0.00000
    179       2.2532      0.00000
    180       2.4099      0.00000
```

Pattern 1, reversed: 12 cycles, energy −656.8463 eV, root mean square force 0.306 eV/Å.

```
 k-point     2 :       0.0000    0.0000    0.0000
  band No.  band energies     occupation
    169      -1.0456      2.00000
    170      -0.9971      2.00000
    171      -0.9510      2.00000
    172      -0.8853      2.00000
    173      -0.7909      2.00000
    174      -0.7579      2.00000
    175       1.7359      0.00000
    176       1.9005      0.00000
    177       2.1155      0.00000
    178       2.2767      0.00000
    179       2.3007      0.00000
    180       2.3206      0.00000
```

Pattern 2, forward: 12 cycles, energy −656.8258 eV, root mean square force 0.326 eV/Å.

```
 k-point     2 :       0.0000    0.0000    0.0000
  band No.  band energies     occupation
    169      -1.0315      2.00000
    170      -0.9758      2.00000
    171      -0.9163      2.00000
    172      -0.8312      2.00000
    173      -0.7603      2.00000
    174      -0.7261      2.00000
    175       1.8953      0.00000
    176       1.9805      0.00000
    177       2.0904      0.00000
    178       2.2048      0.00000
    179       2.2101      0.00000
    180       2.3973      0.00000
```

Pattern 2, reversed: 12 cycles, energy −656.8254 eV, root mean square force 0.328 eV/Å.

```
 k-point     2 :       0.0000    0.0000    0.0000
  band No.  band energies     occupation
    169      -1.0364      2.00000
    170      -0.9416      2.00000
    171      -0.9042      2.00000
    172      -0.7996      2.00000
    173      -0.7349      2.00000
    174      -0.6403      2.00000
    175       1.7510      0.00000
    176       1.8632      0.00000
    177       2.0102      0.00000
    178       2.0834      0.00000
    179       2.1833      0.00000
    180       2.2570      0.00000
```

Pattern 3, forward: 12 cycles, energy −656.8289 eV, root mean square force 0.329 eV/Å.

```
 k-point     2 :       0.0000    0.0000    0.0000
  band No.  band energies     occupation
    169      -0.9773      2.00000
    170      -0.9029      2.00000
    171      -0.8245      2.00000
    172      -0.7667      2.00000
    173      -0.6103      2.00000
    174      -0.5925      2.00000
    175       1.8891      0.00000
    176       1.9548      0.00000
    177       2.0458      0.00000
    178       2.1302      0.00000
    179       2.2469      0.00000
    180       2.4925      0.00000
```

Pattern 3, reversed: 12 cycles, energy −656.8358 eV, root mean square force 0.309 eV/Å.

```
 k-point     2 :       0.0000    0.0000    0.0000
  band No.  band energies     occupation
    169      -1.0691      2.00000
    170      -1.0229      2.00000
    171      -0.9850      2.00000
    172      -0.9037      2.00000
    173      -0.7892      2.00000
    174      -0.7642      2.00000
    175       1.6852      0.00000
    176       1.8510      0.00000
    177       1.9447      0.00000
    178       2.1185      0.00000
    179       2.2183      0.00000
    180       2.3714      0.00000
```

| Pattern | Separation, forward (eV) | Reversed (eV) | Their mean (eV) | Less that at rest (meV) | Valence edge's shift (meV) | Conduction edge's shift (meV) |
| --- | --- | --- | --- | --- | --- | --- |
| 1 | 2.4543 | 2.5103 | 2.4823 | −178.0 | +25.9 | −152.1 |
| 2 | 2.6385 | 2.4386 | 2.5385 | −121.7 | +29.7 | −91.9 |
| 3 | 2.4905 | 2.4619 | 2.4762 | −184.1 | +56.1 | −128.0 |

The mean shift of the gap is −161.2 meV, with a standard error of 19.8 meV over the 3 patterns.

#### Main supercell at 150 K

Pattern 1, forward: 12 cycles, energy −656.2337 eV, root mean square force 0.389 eV/Å.

```
 k-point     2 :       0.0000    0.0000    0.0000
  band No.  band energies     occupation
    169      -0.9829      2.00000
    170      -0.9508      2.00000
    171      -0.8920      2.00000
    172      -0.7814      2.00000
    173      -0.7314      2.00000
    174      -0.6438      2.00000
    175       1.7287      0.00000
    176       1.7605      0.00000
    177       1.7799      0.00000
    178       1.9161      0.00000
    179       2.2338      0.00000
    180       2.4045      0.00000
```

Pattern 1, reversed: 12 cycles, energy −656.3657 eV, root mean square force 0.347 eV/Å.

```
 k-point     2 :       0.0000    0.0000    0.0000
  band No.  band energies     occupation
    169      -0.9823      2.00000
    170      -0.9368      2.00000
    171      -0.8650      2.00000
    172      -0.8117      2.00000
    173      -0.7486      2.00000
    174      -0.6575      2.00000
    175       1.6507      0.00000
    176       1.7721      0.00000
    177       2.0831      0.00000
    178       2.1718      0.00000
    179       2.2709      0.00000
    180       2.2761      0.00000
```

Pattern 2, forward: 12 cycles, energy −656.2591 eV, root mean square force 0.376 eV/Å.

```
 k-point     2 :       0.0000    0.0000    0.0000
  band No.  band energies     occupation
    169      -1.0353      2.00000
    170      -1.0137      2.00000
    171      -0.9205      2.00000
    172      -0.8555      2.00000
    173      -0.7807      2.00000
    174      -0.7261      2.00000
    175       1.7963      0.00000
    176       1.8883      0.00000
    177       2.0172      0.00000
    178       2.0922      0.00000
    179       2.1751      0.00000
    180       2.3687      0.00000
```

Pattern 2, reversed: 12 cycles, energy −656.2895 eV, root mean square force 0.362 eV/Å.

```
 k-point     2 :       0.0000    0.0000    0.0000
  band No.  band energies     occupation
    169      -1.0055      2.00000
    170      -0.8510      2.00000
    171      -0.8203      2.00000
    172      -0.7322      2.00000
    173      -0.6633      2.00000
    174      -0.4871      2.00000
    175       1.6347      0.00000
    176       1.7607      0.00000
    177       1.9627      0.00000
    178       2.0392      0.00000
    179       2.1266      0.00000
    180       2.1617      0.00000
```

Pattern 3, forward: 12 cycles, energy −656.3262 eV, root mean square force 0.364 eV/Å.

```
 k-point     2 :       0.0000    0.0000    0.0000
  band No.  band energies     occupation
    169      -0.8724      2.00000
    170      -0.7843      2.00000
    171      -0.7069      2.00000
    172      -0.6281      2.00000
    173      -0.4368      2.00000
    174      -0.4055      2.00000
    175       1.7397      0.00000
    176       1.8878      0.00000
    177       1.9439      0.00000
    178       2.0439      0.00000
    179       2.1969      0.00000
    180       2.5013      0.00000
```

Pattern 3, reversed: 12 cycles, energy −656.2820 eV, root mean square force 0.352 eV/Å.

```
 k-point     2 :       0.0000    0.0000    0.0000
  band No.  band energies     occupation
    169      -1.1062      2.00000
    170      -1.0683      2.00000
    171      -1.0347      2.00000
    172      -0.9629      2.00000
    173      -0.8246      2.00000
    174      -0.7643      2.00000
    175       1.6023      0.00000
    176       1.8096      0.00000
    177       1.8841      0.00000
    178       2.0340      0.00000
    179       2.0997      0.00000
    180       2.3964      0.00000
```

| Pattern | Separation, forward (eV) | Reversed (eV) | Their mean (eV) | Less that at rest (meV) | Valence edge's shift (meV) | Conduction edge's shift (meV) |
| --- | --- | --- | --- | --- | --- | --- |
| 1 | 2.4163 | 2.3537 | 2.3850 | −275.2 | +49.8 | −225.4 |
| 2 | 2.5497 | 2.2099 | 2.3798 | −280.4 | +80.9 | −199.6 |
| 3 | 2.1608 | 2.3967 | 2.2788 | −381.5 | +137.3 | −244.1 |

The mean shift of the gap is −312.4 meV, with a standard error of 34.6 meV over the 3 patterns.

#### Main supercell at 300 K

Pattern 1, forward: 12 cycles, energy −655.2303 eV, root mean square force 0.511 eV/Å.

```
 k-point     2 :       0.0000    0.0000    0.0000
  band No.  band energies     occupation
    169      -0.9606      2.00000
    170      -0.9374      2.00000
    171      -0.8422      2.00000
    172      -0.7561      2.00000
    173      -0.7047      2.00000
    174      -0.6047      2.00000
    175       1.4981      0.00000
    176       1.5536      0.00000
    177       1.6843      0.00000
    178       1.8510      0.00000
    179       2.2027      0.00000
    180       2.4151      0.00000
```

Pattern 1, reversed: 12 cycles, energy −655.5680 eV, root mean square force 0.443 eV/Å.

```
 k-point     2 :       0.0000    0.0000    0.0000
  band No.  band energies     occupation
    169      -0.9320      2.00000
    170      -0.9084      2.00000
    171      -0.8559      2.00000
    172      -0.7515      2.00000
    173      -0.7031      2.00000
    174      -0.5883      2.00000
    175       1.4986      0.00000
    176       1.6336      0.00000
    177       2.0386      0.00000
    178       2.0588      0.00000
    179       2.2308      0.00000
    180       2.2875      0.00000
```

Pattern 2, forward: 12 cycles, energy −655.2816 eV, root mean square force 0.486 eV/Å.

```
 k-point     2 :       0.0000    0.0000    0.0000
  band No.  band energies     occupation
    169      -1.0035      2.00000
    170      -0.9867      2.00000
    171      -0.9048      2.00000
    172      -0.8344      2.00000
    173      -0.7551      2.00000
    174      -0.6973      2.00000
    175       1.6443      0.00000
    176       1.7460      0.00000
    177       1.8588      0.00000
    178       2.0731      0.00000
    179       2.1537      0.00000
    180       2.3958      0.00000
```

Pattern 2, reversed: 12 cycles, energy −655.3995 eV, root mean square force 0.459 eV/Å.

```
 k-point     2 :       0.0000    0.0000    0.0000
  band No.  band energies     occupation
    169      -0.9666      2.00000
    170      -0.7697      2.00000
    171      -0.7344      2.00000
    172      -0.6690      2.00000
    173      -0.5960      2.00000
    174      -0.3309      2.00000
    175       1.4261      0.00000
    176       1.6512      0.00000
    177       1.8845      0.00000
    178       1.9651      0.00000
    179       2.0155      0.00000
    180       2.1107      0.00000
```

Pattern 3, forward: 12 cycles, energy −655.5272 eV, root mean square force 0.452 eV/Å.

```
 k-point     2 :       0.0000    0.0000    0.0000
  band No.  band energies     occupation
    169      -0.7512      2.00000
    170      -0.6871      2.00000
    171      -0.6044      2.00000
    172      -0.4882      2.00000
    173      -0.2730      2.00000
    174      -0.2281      2.00000
    175       1.5608      0.00000
    176       1.7813      0.00000
    177       1.8053      0.00000
    178       1.9556      0.00000
    179       2.1658      0.00000
    180       2.5471      0.00000
```

Pattern 3, reversed: 12 cycles, energy −655.3875 eV, root mean square force 0.451 eV/Å.

```
 k-point     2 :       0.0000    0.0000    0.0000
  band No.  band energies     occupation
    169      -1.1072      2.00000
    170      -1.0423      2.00000
    171      -1.0004      2.00000
    172      -0.9568      2.00000
    173      -0.8189      2.00000
    174      -0.7421      2.00000
    175       1.4499      0.00000
    176       1.7239      0.00000
    177       1.7993      0.00000
    178       1.9240      0.00000
    179       2.0132      0.00000
    180       2.4092      0.00000
```

| Pattern | Separation, forward (eV) | Reversed (eV) | Their mean (eV) | Less that at rest (meV) | Valence edge's shift (meV) | Conduction edge's shift (meV) |
| --- | --- | --- | --- | --- | --- | --- |
| 1 | 2.1528 | 2.1443 | 2.1486 | −511.7 | +94.9 | −416.8 |
| 2 | 2.3705 | 1.8895 | 2.1300 | −530.2 | +150.3 | −379.9 |
| 3 | 1.8114 | 2.2304 | 2.0209 | −639.4 | +229.6 | −409.8 |

The mean shift of the gap is −560.4 meV, with a standard error of 39.8 meV over the 3 patterns.

### Wider groups of levels

Displacements also make the edge's levels repel those a little further out. That narrows the gap in the real crystal too, but a supercell holds only a few of those levels, and one that happens to lie close can push far too hard. In a flat band the outermost level is also just that of the site which the displacements favour most. The mean of a wider group, cut off at the widest spacing between 0.15 and 0.35 eV from the edge, has none of these effects among its own levels, real or not, though it keeps those with deeper ones, and may take in other bands that move differently. Its difference from the edge's own shift is counted as an error. In the main supercell the wide groups have 3 and 6 of the valence and conduction levels, whose means lie 2.8746 eV apart at rest.

| Supercell | T (K) | Pattern | Separation, forward (eV) | Reversed (eV) | Their mean less that at rest (meV) |
| --- | --- | --- | --- | --- | --- |
| Main | 0 | 1 | 2.7467 | 2.9197 | −41.4 |
| Main | 0 | 2 | 2.9023 | 2.7496 | −48.6 |
| Main | 0 | 3 | 2.7830 | 2.8505 | −57.8 |
| Main | 150 | 1 | 2.6895 | 2.7767 | −141.5 |
| Main | 150 | 2 | 2.8437 | 2.5751 | −165.1 |
| Main | 150 | 3 | 2.5424 | 2.8216 | −192.6 |
| Main | 300 | 1 | 2.5560 | 2.6389 | −277.1 |
| Main | 300 | 2 | 2.7409 | 2.3741 | −317.0 |
| Main | 300 | 3 | 2.2991 | 2.7258 | −362.1 |

### The amplitudes against DFT's forces

The displaced supercells also test the amplitudes. DFT's forces F do the work W = −F·u against the displacements u, which for harmonic motion is twice the energy E above rest. So 2E − W/2 is the quadratic part of DFT's energy, which should equal the potential's harmonic energy, and W/2 − E is the quartic part.

| T (K) | Pattern | Potential's harmonic energy (eV) | E, mean of the pair (eV) | W, mean of the pair (eV) | Quadratic part (eV) | Quartic part (eV) |
| --- | --- | --- | --- | --- | --- | --- |
| 0 | 1 | 0.442 | 0.453 | 0.912 | 0.451 | 0.003 |
| 0 | 2 | 0.442 | 0.462 | 0.924 | 0.461 | 0.000 |
| 0 | 3 | 0.442 | 0.455 | 0.907 | 0.456 | −0.002 |
| 150 | 1 | 0.917 | 0.988 | 2.071 | 0.940 | 0.048 |
| 150 | 2 | 0.917 | 1.013 | 2.124 | 0.964 | 0.049 |
| 150 | 3 | 0.917 | 0.983 | 2.009 | 0.962 | 0.021 |
| 300 | 1 | 1.656 | 1.888 | 4.164 | 1.694 | 0.194 |
| 300 | 2 | 1.656 | 1.947 | 4.298 | 1.744 | 0.202 |
| 300 | 3 | 1.656 | 1.830 | 3.832 | 1.744 | 0.086 |

The mean work over twice the potential's mean harmonic energy is r = 1.035 at 0 K, r = 1.127 at 150 K and r = 1.238 at 300 K. A ratio above 1, from either part, means that DFT's own amplitudes would be smaller. Their squares, and with them the shift, go as 1/√r at 0 K and nearer to 1/r when warm.

### Polar waves longer than the supercell

A periodic supercell holds no wave longer than itself, and so misses the long-range field of those longitudinal optical phonons, which binds a free electron and a free hole. That part is added by Fröhlich's model, to lowest order, over a sphere of wave vectors with the volume of the supercell's zone. Its radius is q = (6π²/1497)^(1/3) = 0.3407 Å⁻¹. A phonon of energy ħω and strength s moves an edge of mass m into the gap by s (e²k/π) [(n + 1) arctan(q/k) + (n/2) ln|(q − k)/(q + k)|], where k = √(2mω/ħ), n is its Bose occupation and e² = 14.400 eV Å. The second term, for absorption, works against the first, so this part need not grow on warming. Its singularity at q = k is rounded off over a tenth of k.

The phonons and strengths are the poles of the inverse of the direction-averaged permittivity, from this structure's Born charges, modes at Γ and electronic permittivity, ε∞ = 3.232. Those three are taken from the calculation of the permittivity and Born charges, by perturbation theory and finite displacements. The strengths add up to 0.0994, which is 1/ε∞ less the inverse of the static permittivity. The bands' curvatures are second differences of VASP's r²SCAN levels in the relaxed structure, at each edge and 0.05 Å⁻¹ to either side of it:

| Inverse mass (1/mₑ) | Along x | Along y | Along z |
| --- | --- | --- | --- |
| Holes | 0.388 | 0.714 | 0.000 |
| Electrons | 0.619 | 1.491 | 0.199 |

The masses are the inverses of these, and are capped at 50 electron masses. An inverse mass under 0.1 means that the level moves by under 1 meV over that step, or the wrong way, so it shows little more than that the band is flat there. The formula is averaged over 400 directions d, along each of which the inverse mass is the sum of d²/m over x, y and z.

| Phonon (meV) | Strength s | Hole at 0 K (meV) | Electron at 0 K (meV) | Hole at 150 K (meV) | Electron at 150 K (meV) | Hole at 300 K (meV) | Electron at 300 K (meV) |
| --- | --- | --- | --- | --- | --- | --- | --- |
| 3.12 | 0.0002 | 0.1 | 0.0 | 0.2 | 0.2 | 0.4 | 0.3 |
| 3.28 | 0.0005 | 0.2 | 0.1 | 0.7 | 0.5 | 1.3 | 0.9 |
| 3.68 | 0.0001 | 0.0 | 0.0 | 0.1 | 0.1 | 0.2 | 0.2 |
| 3.93 | 0.0001 | 0.0 | 0.0 | 0.1 | 0.1 | 0.2 | 0.2 |
| 5.99 | 0.0001 | 0.1 | 0.0 | 0.1 | 0.1 | 0.2 | 0.2 |
| 6.38 | 0.0003 | 0.2 | 0.1 | 0.3 | 0.3 | 0.6 | 0.5 |
| 6.92 | 0.0001 | 0.1 | 0.0 | 0.1 | 0.1 | 0.2 | 0.2 |
| 7.78 | 0.0005 | 0.2 | 0.2 | 0.5 | 0.4 | 0.8 | 0.6 |
| 9.84 | 0.0003 | 0.2 | 0.1 | 0.3 | 0.2 | 0.5 | 0.4 |
| 9.94 | 0.0020 | 1.1 | 0.8 | 1.8 | 1.4 | 2.8 | 2.3 |
| 10.33 | 0.0007 | 0.4 | 0.3 | 0.6 | 0.5 | 1.0 | 0.8 |
| 10.90 | 0.0008 | 0.5 | 0.3 | 0.7 | 0.6 | 1.1 | 0.9 |
| 11.27 | 0.0037 | 2.2 | 1.6 | 3.2 | 2.5 | 4.8 | 4.0 |
| 11.35 | 0.0024 | 1.4 | 1.0 | 2.1 | 1.6 | 3.1 | 2.6 |
| 11.64 | 0.0002 | 0.1 | 0.1 | 0.2 | 0.1 | 0.2 | 0.2 |
| 12.96 | 0.0001 | 0.1 | 0.1 | 0.1 | 0.1 | 0.1 | 0.1 |
| 13.07 | 0.0002 | 0.1 | 0.1 | 0.2 | 0.1 | 0.3 | 0.2 |
| 13.39 | 0.0015 | 0.9 | 0.7 | 1.2 | 1.0 | 1.8 | 1.5 |
| 13.44 | 0.0001 | 0.1 | 0.1 | 0.1 | 0.1 | 0.2 | 0.1 |
| 13.49 | 0.0003 | 0.2 | 0.1 | 0.3 | 0.2 | 0.4 | 0.3 |
| 13.65 | 0.0004 | 0.3 | 0.2 | 0.4 | 0.3 | 0.5 | 0.4 |
| 13.83 | 0.0009 | 0.6 | 0.4 | 0.8 | 0.6 | 1.1 | 0.9 |
| 13.86 | 0.0007 | 0.4 | 0.3 | 0.6 | 0.5 | 0.8 | 0.7 |
| 13.90 | 0.0001 | 0.1 | 0.1 | 0.1 | 0.1 | 0.2 | 0.1 |
| 14.05 | 0.0014 | 0.9 | 0.6 | 1.1 | 0.9 | 1.6 | 1.3 |
| 14.59 | 0.0008 | 0.5 | 0.4 | 0.7 | 0.5 | 0.9 | 0.8 |
| 14.81 | 0.0006 | 0.4 | 0.3 | 0.5 | 0.4 | 0.7 | 0.6 |
| 14.93 | 0.0021 | 1.4 | 1.0 | 1.8 | 1.4 | 2.4 | 2.1 |
| 16.36 | 0.0086 | 5.8 | 4.2 | 7.1 | 5.6 | 9.5 | 8.1 |
| 16.37 | 0.0034 | 2.3 | 1.7 | 2.8 | 2.2 | 3.8 | 3.2 |
| 16.47 | 0.0002 | 0.1 | 0.1 | 0.1 | 0.1 | 0.2 | 0.1 |
| 16.54 | 0.0015 | 1.0 | 0.7 | 1.2 | 1.0 | 1.7 | 1.4 |
| 17.47 | 0.0417 | 28.8 | 21.1 | 34.3 | 27.0 | 45.3 | 38.5 |
| 27.37 | 0.0002 | 0.2 | 0.1 | 0.2 | 0.2 | 0.2 | 0.2 |
| 27.53 | 0.0001 | 0.1 | 0.1 | 0.1 | 0.1 | 0.1 | 0.1 |
| 38.13 | 0.0008 | 0.7 | 0.5 | 0.7 | 0.5 | 0.7 | 0.6 |
| 38.34 | 0.0002 | 0.1 | 0.1 | 0.1 | 0.1 | 0.2 | 0.1 |
| 38.91 | 0.0016 | 1.5 | 1.1 | 1.5 | 1.2 | 1.6 | 1.3 |
| 39.03 | 0.0002 | 0.2 | 0.2 | 0.2 | 0.2 | 0.2 | 0.2 |
| 39.35 | 0.0018 | 1.6 | 1.3 | 1.7 | 1.3 | 1.8 | 1.5 |
| 39.65 | 0.0002 | 0.2 | 0.1 | 0.2 | 0.1 | 0.2 | 0.2 |
| 39.73 | 0.0001 | 0.1 | 0.1 | 0.1 | 0.1 | 0.1 | 0.1 |
| 40.42 | 0.0108 | 9.8 | 7.6 | 9.9 | 7.8 | 10.5 | 8.9 |
| 40.52 | 0.0010 | 0.9 | 0.7 | 0.9 | 0.7 | 1.0 | 0.8 |
| 40.69 | 0.0002 | 0.1 | 0.1 | 0.1 | 0.1 | 0.1 | 0.1 |
| 40.98 | 0.0037 | 3.4 | 2.6 | 3.4 | 2.7 | 3.6 | 3.0 |
| 41.32 | 0.0017 | 1.5 | 1.2 | 1.5 | 1.2 | 1.6 | 1.4 |
| Sum | 0.0994 | 71.0 | 52.8 | 85.1 | 66.9 | 110.7 | 93.2 |

Both edges move into the gap, so its shift is minus their sum. A band isn't parabolic over the whole sphere, so the sum is repeated with every mass halved and doubled, and the larger change is its error bar.

| T (K) | Shift of the gap (meV) | With the masses halved | Doubled | Error bar |
| --- | --- | --- | --- | --- |
| 0 | −123.8 | −95.0 | −156.8 | 33.0 |
| 150 | −152.0 | −119.8 | −184.8 | 32.8 |
| 300 | −203.9 | −166.2 | −234.5 | 37.7 |

Fröhlich's coupling constant, the sum of s e²k/2ħω averaged over directions, is 5.23 for holes and 3.39 for electrons with these masses. The carriers' calculation uses its own bands' thermally averaged masses and one effective phonon, so its constants differ.

### Thermal expansion

The supercells keep the static lattice. In the calculation of compression and biaxial strain, VASP's relaxations under pressure changed this polymorph's gap by dE/d ln V = 1.15 eV. The calculation of thermal expansion and heat capacity works to first order in the phonons' Grüneisen tensors, in the structure search's learned potential, which isn't PET-MAD. It gave the volume's expansion coefficient, in 10⁻⁶/K, as 139.8 at 100 K, 146.2 at 200 K and 147.6 at 300 K. That is joined by straight lines from zero at 0 K and integrated. This leaves out the expansion by zero-point motion, and takes the cell to swell in the shape in which it shrinks under pressure.

| T (K) | ΔV/V | Shift of the gap (meV) |
| --- | --- | --- |
| 150 | 0.01406 | 1.15 eV × 0.01406 = +16.2 |
| 300 | 0.03598 | 1.15 eV × 0.03598 = +41.4 |

### Error bars and the sum

The sampling error is the standard error over the patterns. The error from the choice of levels is the difference from the wide groups' mean shifts, of −49.2 meV at 0 K, −166.4 meV at 150 K and −318.7 meV at 300 K. The error from the amplitudes is the shift times |1/√r − 1| at 0 K, and times |1/r − 1| above.

| T (K) | Sampling (meV) | Choice of levels (meV) | Supercell's size, by the wider groups (meV) | Amplitudes (meV) | In quadrature (meV) | DFT's restoring work over the harmonic one |
| --- | --- | --- | --- | --- | --- | --- |
| 0 | 19.8 | 112.0 | not tested | 2.7 | 113.8 | 1.03 |
| 150 | 34.6 | 146.0 | not tested | 35.2 | 154.1 | 1.13 |
| 300 | 39.8 | 241.7 | not tested | 107.6 | 267.6 | 1.24 |

The parts add up as follows, and their bars in quadrature.

| T (K) | In the supercell (meV) | By longer polar waves (meV) | By expansion (meV) | In all (meV) |
| --- | --- | --- | --- | --- |
| 0 | −161 ± 114 | −124 ± 33 | 0 | −285 ± 118 |
| 150 | −312 ± 154 | −152 ± 33 | +16 | −448 ± 158 |
| 300 | −560 ± 268 | −204 ± 38 | +41 | −723 ± 270 |

Between 150 and 300 K the slope is (−723 − (−448))/150 = −1.833 meV/K. The patterns' own slopes in the supercell are −1.576, −1.665 and −1.719 meV/K, with a standard error of 0.042. The errors from the levels, the size and the amplitudes change between those temperatures by 0.638, 0.000 and 0.483 meV/K, and all four in quadrature give ±0.801 meV/K.

If one phonon of energy E did it all, the supercell's shift would be A coth(E/2kT). A least-squares fit to the three temperatures gives A = −163.2 meV and E = 15.4 meV, and misses by at most 6.9 meV. Fitted one at a time, the patterns give 18.6, 12.1 and 15.7 meV, a standard error of 1.9. Fitted in the same way, the wider groups of levels give 8.1. The supercell's mean phonon has 14.4 meV.

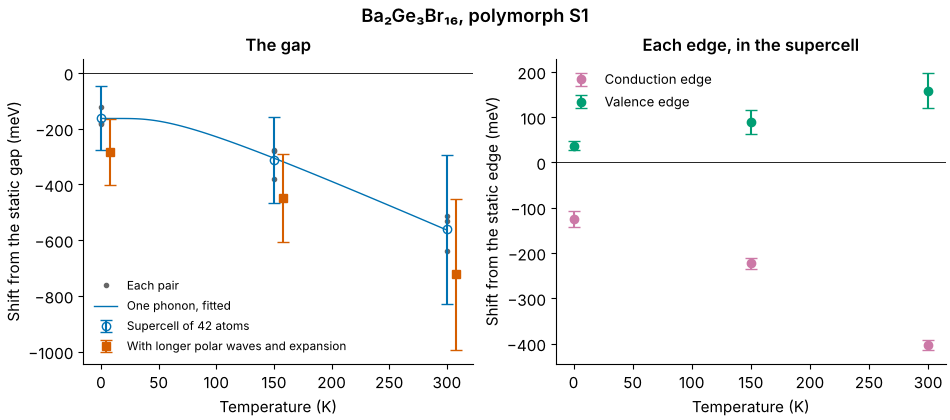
The gap's shift from its value with the atoms at rest, with its error bars (left), and each edge's shift in the main supercell, with its standard error (right). Points of one temperature are set a little apart.

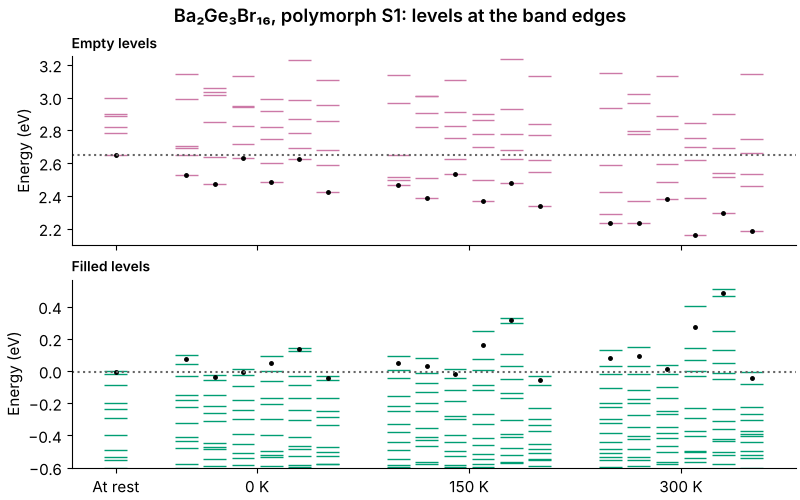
The levels at each band edge's wave vector in the main supercell, at rest and in each displaced arrangement that is used, measured from the highest filled level at rest. Black dots are the means that stand for the edges, and the dotted lines are those at rest.

### Limits

No bar covers the functional's error in the coupling, or the error of the expansion's part. Self-trapping and spin–orbit coupling are left out. Each edge is followed at one wave vector, and another may pass it.

Fröhlich's coupling constant is 5.2 for holes and 3.4 for electrons, from the masses at the very edges and summed over all polar phonons (thermally averaged masses and one effective phonon, as used for mobility, give other values). The longer polar waves are taken only to lowest order, which no bar covers.

The longer polar waves' part is for a free electron and a free hole, and would be smaller for a bound pair. Its bar is from halving and doubling the masses.

The expansion by zero-point motion is left out.

Harmonic motion would pass 25 pm at 600 K, so no harmonic displacements were made above 300 K.

### Wall time and hardware

Phonons by finite displacements in PET-MAD, supercells of 42 atoms: 92 s of wall time on 16 virtual x86-64 CPUs (AMD EPYC), loading included
VASP, r²SCAN+rVV10, self-consistent supercell of 42 atoms: 5 min of wall time in one run, on 60 virtual x86-64 CPUs of shared hosts
VASP, r²SCAN+rVV10, self-consistent supercell of 42 atoms: a median of 6 min of wall time each (5 to 10 over 18 runs, to the nearest minute), on 16 virtual x86-64 CPUs of shared hosts
